# Local structure and the atoms' vibrations: CsNa5O3, polymorph S1

The nominal charges in CsNa5O3 are Cs +1, Na +1 and O -2.

The phonons here are calculated in the learned interatomic potential that was used for the structure search.

Total scattering and X-ray absorption fine structure see distances between atoms, blurred by vibration. Neighbours tend to move together, so the blur is less than their separate motions would give. For two atoms joined by the unit vector d, the mean square relative displacement is σ² = d·U₁·d + d·U₂·d − 2⟨(d·u₁)(d·u₂)⟩, where U is an atom's own mean square displacement and the last term is summed over all the phonons with their phases.

## Polymorph S1

The phonons are the learned potential's, from a supercell of 2052 atoms and a mesh of 16×16×4 wave vectors. Distances are those of its static structure, with no thermal expansion.

### Near contacts

Each row is a set of contacts that symmetry makes equal, in the first shell of its two elements. Two elements are listed if their shortest distance is within 1.25 times the larger of their nearest-neighbour distances. A shell ends at the widest gap in their distances that begins within 1.35 times the shortest. σ² is in Å². The last column is the share of the two atoms' separate motion at 300 K that their moving together removes.

| Pair | Length (Å) | In the primitive cell | σ² at 20 K | σ² at 100 K | σ² at 200 K | σ² at 300 K | σ² at 450 K | σ² at 600 K | Correlation |
| --- | --- | --- | --- | --- | --- | --- | --- | --- | --- |
| Na–O | 2.369 | 8 | 0.0071 | 0.0077 | 0.0105 | 0.0141 | 0.0200 | 0.0261 | 45% |
| Na–O | 2.371 | 8 | 0.0064 | 0.0071 | 0.0094 | 0.0125 | 0.0176 | 0.0229 | 41% |
| Na–O | 2.381 | 8 | 0.0067 | 0.0074 | 0.0101 | 0.0135 | 0.0191 | 0.0250 | 36% |
| Na–O | 2.381 | 8 | 0.0067 | 0.0074 | 0.0101 | 0.0135 | 0.0192 | 0.0250 | 36% |
| Na–O | 2.383 | 8 | 0.0068 | 0.0075 | 0.0102 | 0.0137 | 0.0195 | 0.0254 | 36% |
| Cs–O | 3.048 | 8 | 0.0070 | 0.0123 | 0.0211 | 0.0306 | 0.0451 | 0.0597 | 14% |
| Na–Na | 2.732 | 4 | 0.0062 | 0.0069 | 0.0095 | 0.0129 | 0.0184 | 0.0241 | 52% |
| Na–Na | 2.747 | 4 | 0.0062 | 0.0068 | 0.0094 | 0.0127 | 0.0182 | 0.0238 | 51% |
| Na–Na | 2.751 | 8 | 0.0062 | 0.0068 | 0.0094 | 0.0127 | 0.0181 | 0.0237 | 47% |
| Na–Na | 2.751 | 4 | 0.0062 | 0.0068 | 0.0094 | 0.0127 | 0.0181 | 0.0237 | 47% |
| Na–Na | 2.751 | 8 | 0.0060 | 0.0068 | 0.0094 | 0.0127 | 0.0181 | 0.0237 | 46% |
| Cs–Na | 3.299 | 8 | 0.0051 | 0.0076 | 0.0125 | 0.0179 | 0.0263 | 0.0348 | 40% |

Where a shell is narrow, a measurement sees its thermal σ² and the static variance of its lengths added together. By kind, and split at any gap of over 0.2 Å, these are:

| Pair | Contacts in the primitive cell | Mean length (Å) | Static variance (Å²) | Thermal σ² at 20 K (Å²) | At 300 K | Range of lengths (Å) | Range of σ² at 300 K |
| --- | --- | --- | --- | --- | --- | --- | --- |
| Na–O | 40 | 2.377 | 0.0000 | 0.0067 | 0.0135 | 2.369 to 2.383 | 0.0125 to 0.0141 |
| Cs–O | 8 | 3.048 | 0.0000 | 0.0070 | 0.0306 | 3.048 to 3.048 | 0.0306 to 0.0306 |
| Na–Na | 28 | 2.748 | 0.0000 | 0.0061 | 0.0127 | 2.732 to 2.751 | 0.0127 to 0.0129 |
| Cs–Na | 8 | 3.299 | 0.0000 | 0.0051 | 0.0179 | 3.299 to 3.299 | 0.0179 to 0.0179 |

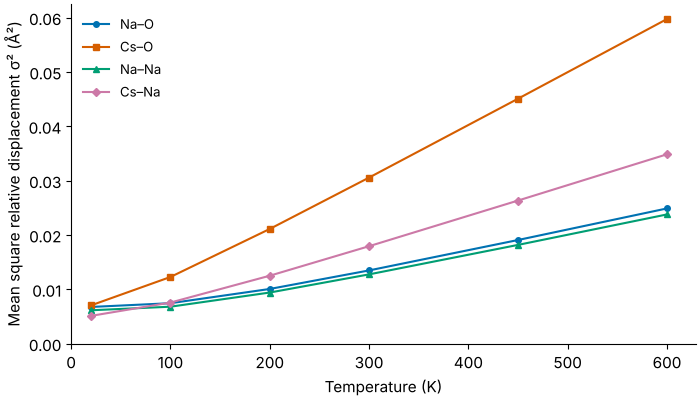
The mean σ² of each kind of near contact in S1. A stiff bond has a small value that rises slowly.

### Pair distribution

Every pair within 13.5 Å adds a Gaussian of variance σ² at its distance. With ρᵢⱼ(r) the pairs of two elements per Å and per atom, each counted from both of its atoms, ρ the atoms per Å³ and w an element's weight, G(r) = Σ wᵢ·wⱼ·ρᵢⱼ(r)/(⟨w⟩²·r) − 4πr·ρ. Here ρ = 1/16.059. For X-rays w is taken as the atomic number, and for neutrons it is the natural element's scattering length in pymatgen's table. At 300 K, in 1/Å²:

| r (Å) | X-rays | neutrons |
| --- | --- | --- |
| 1.20 | −0.94 | −0.94 |
| 1.30 | −1.02 | −1.02 |
| 1.40 | −1.10 | −1.10 |
| 1.50 | −1.17 | −1.17 |
| 1.60 | −1.25 | −1.25 |
| 1.70 | −1.33 | −1.33 |
| 1.80 | −1.41 | −1.41 |
| 1.90 | −1.49 | −1.48 |
| 2.00 | −1.55 | −1.52 |
| 2.10 | −1.48 | −1.21 |
| 2.20 | −0.86 | 0.49 |
| 2.30 | 0.32 | 3.62 |
| 2.40 | 0.62 | 4.49 |
| 2.50 | −0.34 | 1.84 |
| 2.60 | −0.63 | 0.10 |
| 2.70 | 0.17 | 0.53 |
| 2.80 | 0.26 | 0.46 |
| 2.90 | −0.44 | −0.55 |
| 3.00 | −0.69 | −1.10 |
| 3.10 | −0.40 | −1.19 |
| 3.20 | 0.08 | −1.25 |
| 3.30 | 0.06 | −1.49 |
| 3.40 | −0.80 | −1.97 |
| 3.50 | −1.52 | −2.33 |
| 3.60 | −0.80 | −1.95 |
| 3.70 | 1.97 | 0.21 |
| 3.80 | 5.84 | 4.09 |
| 3.90 | 7.73 | 5.71 |
| 4.00 | 5.76 | 2.76 |
| 4.10 | 1.94 | −0.78 |
| 4.20 | −1.01 | −2.29 |
| 4.30 | −2.13 | −1.77 |
| 4.40 | −1.53 | 1.01 |
| 4.50 | −0.21 | 4.55 |
| 4.60 | 0.16 | 5.03 |
| 4.70 | −0.70 | 2.08 |
| 4.80 | −1.59 | −0.90 |
| 4.90 | −1.84 | −2.38 |
| 5.00 | −1.59 | −2.91 |
| 5.10 | −1.31 | −3.08 |
| 5.20 | −1.26 | −3.09 |
| 5.30 | −1.09 | −2.60 |
| 5.40 | −0.35 | −1.35 |
| 5.50 | 0.61 | −0.34 |
| 5.60 | 1.03 | −0.60 |
| 5.70 | 0.79 | −1.17 |
| 5.80 | 0.34 | −0.37 |
| 5.90 | 0.30 | 2.01 |
| 6.00 | 0.63 | 3.86 |
| 6.10 | 0.60 | 3.20 |
| 6.20 | −0.10 | 0.83 |
| 6.30 | −1.07 | −1.49 |
| 6.40 | −1.56 | −2.71 |
| 6.50 | −0.94 | −2.13 |
| 6.60 | 1.00 | 0.59 |
| 6.70 | 3.30 | 3.43 |
| 6.80 | 4.31 | 3.33 |
| 6.90 | 3.71 | 1.56 |
| 7.00 | 2.46 | 1.49 |
| 7.10 | 1.07 | 2.45 |
| 7.20 | −0.44 | 1.57 |
| 7.30 | −1.77 | −1.08 |
| 7.40 | −2.54 | −3.29 |
| 7.50 | −2.82 | −4.14 |
| 7.60 | −2.64 | −3.73 |
| 7.70 | −2.16 | −2.59 |
| 7.80 | −1.78 | −1.78 |
| 7.90 | −1.48 | −0.92 |
| 8.00 | −0.65 | 1.65 |

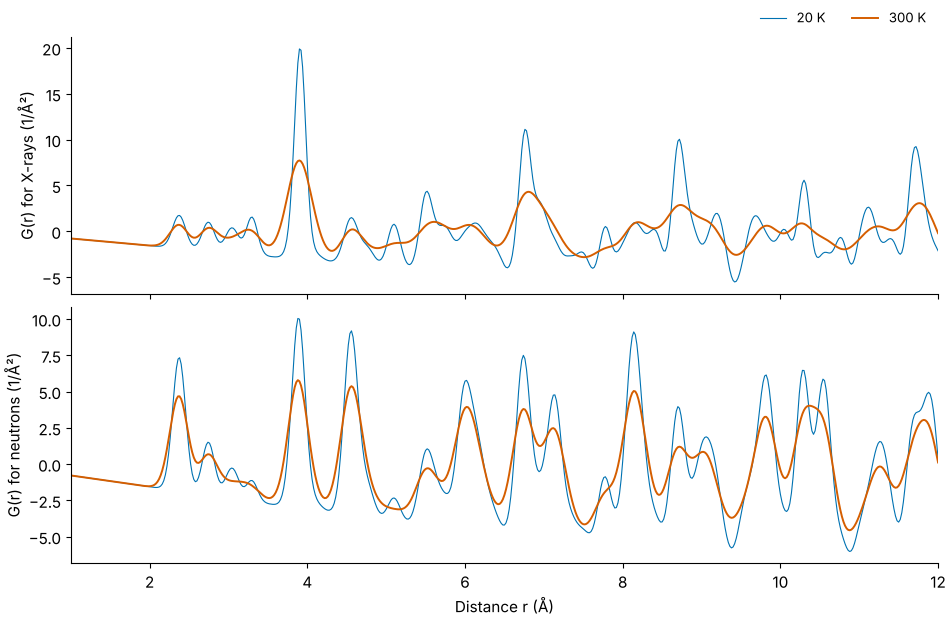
The reduced pair distribution function of S1 at 20 and 300 K, weighted for X-rays and for neutrons. The peaks' widths come from harmonic vibration alone, with no instrument's blur.

### Kinetic energies and isotopes

An atom's kinetic energy K is half of its share of every mode's energy, and its mean force constant is its mass times its mean square angular frequency. K exceeds the classical 3kT/2 by an amount that, when hot, goes as the force constant over the mass, so among one element's sites the stiffest draws the heavy isotopes most. Modes too soft to count elsewhere are given their classical energy here. For a nominal isotope one unit heavier than the element's mean mass m, whether or not it has one, ln β = (K/kT − 3/2)/(m + 1), to first order in the mass. For the first site below at 300 K that is (45.998/25.852 − 1.5)/(16.00 + 1) = 16.43×10⁻³. Between two phases at equilibrium the difference of their 1000 ln β is the vibrational part of the fractionation, per thousand. In the heaviest elements the nucleus's size matters more.

| Element | Atoms | Nearest neighbour (Å) | K at 20 K (meV) | K at 300 K | K at 600 K | Force constant (N/m) | 1000 ln β at 300 K | At 600 K |
| --- | --- | --- | --- | --- | --- | --- | --- | --- |
| O | 2 | 2.381 | 28.799 | 45.998 | 81.285 | 96 | 16.43 | 4.24 |
| O | 2 | 2.369 | 23.759 | 43.831 | 80.144 | 66 | 11.50 | 2.94 |
| O | 2 | 2.371 | 28.893 | 46.057 | 81.315 | 96 | 16.56 | 4.28 |
| Na | 4 | 2.381 | 19.695 | 42.400 | 79.403 | 68 | 5.84 | 1.49 |
| Na | 2 | 2.381 | 19.721 | 42.408 | 79.407 | 68 | 5.85 | 1.49 |
| Na | 4 | 2.369 | 20.232 | 42.568 | 79.489 | 71 | 6.11 | 1.56 |
| Cs | 2 | 3.048 | 6.259 | 39.163 | 77.750 | 41 | 0.11 | 0.03 |

## Limits

As a test, six supercells were drawn from the harmonic phonons' own distribution of displacements, with zero-point motion. This is the rms force that the harmonic constants miss in them, as a share of the whole, at the first of 100, 300 and 600 K where it passes 40%. The test's supercell is smaller than the phonons', and has harmonic constants of its own. A large share need not shift an element's mean frequency much.

| T (K) | All atoms of S1 | O | Na | Cs |
| --- | --- | --- | --- | --- |
| 600 | 43% | 45% | 41% | 50% |

The motion is harmonic, so the peaks are symmetric. These values have no error bar of their own. In S1 43% of the rms force at 600 K isn't harmonic, so its values at that temperature and above are rough. No separate long-range electric term is added to the phonons, so the splitting of longitudinal from transverse optical modes is missing at Γ and rough near it.


Relaxed in the learned potential, S1 has the same structure as S18, with no atom over 0.01 Å from its counterpart. So these values
  are that one structure's, and can't tell those polymorphs apart.